# Polymorphs under pressure: Er3Bi8Sb, polymorph F1

Er3Bi8Sb is treated as an alloy, with no charges.

## The polymorphs of Er3Bi8Sb under pressure

Pressure favours the denser polymorph, since its free energy rises at a rate equal to its volume. All are counted from F1, which has the lowest free energy at 300 K among those calculated in DFT, though it need not have the lowest static energy. To first order, one that lies ΔF above it and differs in volume by ΔV overtakes it at P = −ΔF/ΔV, where one GPa times one Å³ is 6.2415 meV. The static energy ΔE gives a second estimate, without vibrations or the orderings' entropy.

No new runs are needed for this. A static energy is that of the polymorph's lowest state, as it was relaxed for the ranking in r²SCAN+rVV10, with the 4f shell of Er in the core, with no spin–orbit coupling, and a volume is the mean over its states by their shares at 300 K. The free energies are those of the polymorphs' ranking, which adds the learned potential's harmonic vibrations and the orderings' entropy to DFT's energies. A relaxation settles a volume only roughly, so a ΔV within a chosen 0.5%, here 0.154 Å³/atom, is taken to leave the crossing unresolved.

| polymorph | volume (Å³/atom) | ΔV (Å³/atom) | ΔF at 300 K (meV/atom) | static ΔE (meV/atom) | crossing at 300 K (GPa) | static crossing (GPa) |
| --- | --- | --- | --- | --- | --- | --- |
| F1 | 30.731 | 0.000 | 0.00 | 0.00 | — | — |
| F2 | 30.691 | -0.040 | +8.79 | +8.41 | unresolved | unresolved |

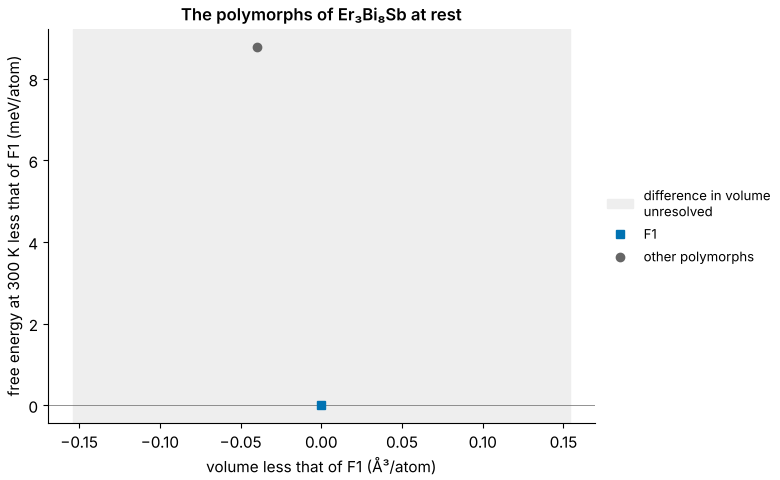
Each polymorph's free energy at 300 K against its static volume, both counted from those of F1. Pressure favours the points to the left.

First order neglects that two polymorphs may compress differently, so it holds only at a pressure that is small beside the bulk modulus. That of F1's main ordering is 44.2 GPa, and the order is followed to a fifth of it, 8.8 GPa. No polymorph that is more than 0.5% denser overtakes F1 at 300 K up to 8.8 GPa. Allowing for a volume that is up to 0.154 Å³/atom smaller than calculated, F2 might overtake F1 below 8.8 GPa.

### Beyond first order

F1 and F2 have equations of state, so each one's static enthalpy is its energy at rest plus the integral of V over P along its fitted Birch–Murnaghan curve. Their energies were calculated again for those runs, for their main orderings, with their own k-meshes and in r²SCAN+rVV10, so the differences need not be those of the first table. VASP's energies of the unstrained cells, in eV, are:

```
F1, 24 atoms
   1 F= -.11901788E+04 E0= -.11901788E+04  d E =0.000000E+00
F2, 24 atoms
   1 F= -.11899559E+04 E0= -.11899559E+04  d E =0.000000E+00
```

With the fits, they give:

| polymorph | energy relative to F1 (meV/atom) | volume (Å³/atom) | K (GPa) | K′ | fitted up to (GPa) |
| --- | --- | --- | --- | --- | --- |
| F1 | 0.00 | 30.770 | 44.2 ± 0.1 | 6.13 | 3.00 |
| F2 | +9.29 | 30.713 | 45.4 ± 0.1 | 6.28 | 2.99 |

In meV per atom, the integrals and the enthalpies are:

|  | 0 GPa | 0.25 GPa | 0.5 GPa | 1 GPa | 2 GPa |
| --- | --- | --- | --- | --- | --- |
| integral for F1 | 0.0 | 47.9 | 95.5 | 190.0 | 376.2 |
| integral for F2 | 0.0 | 47.8 | 95.3 | 189.7 | 375.7 |
| enthalpy of F2 relative to F1 | 9.3 | 9.2 | 9.1 | 9.0 | 8.8 |

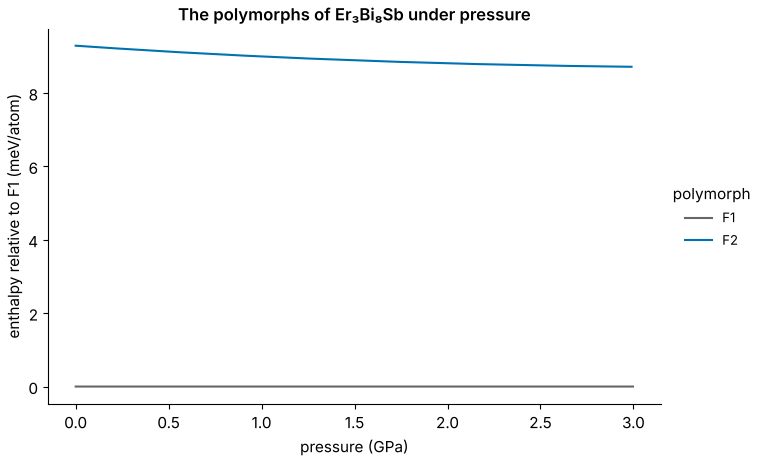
The static enthalpy of each polymorph that has an equation of state, relative to that of F1, up to the highest pressure that was fitted for both.

Without vibrations, F2 is above F1 at every pressure from 0 to 2.99 GPa. Its thermal term is its ΔF less the static difference between the two main orderings in the polymorphs' ranking, 8.79 − 10.09 = -1.30 meV per atom, which puts it at +7.99 at 300 K and no pressure. With that term held fixed, F2 is above F1 at every pressure from 0 to 2.99 GPa.

### How far to trust it

The thermal terms are the learned potential's and harmonic, which is poor for a polymorph with soft modes, and nothing here measures their error. The volumes are static ones at rest, so thermal expansion is left out. Only polymorphs that were calculated in DFT are compared, so a denser one that is high at rest would be missed, and so would decomposition into other compounds.
